# Growing a film: the amorphous limit and substrates: Ti6Sn2PbBr36, polymorph F1

The nominal charges in Ti6Sn2PbBr36 are Ti +4, Sn +4, Pb +4 and Br -1.

Five copies of S1, of 135 atoms each, were melted in the learned potential at 2000 K, which is superheated and no melting point, and held there for 8 ps. Each liquid was relaxed as it stood, and also cooled from 1500 to 400 K at 34.4 K/ps and then relaxed.

To melt it, the crystal was expanded and heated in steps. The slowest element's mean square displacement in each step, as the median of the five, and then in each held liquid over its second half:
```
1200 K  2.56 Å²
1600 K  3.03 Å²
2000 K  5.76 Å²
in the liquids: 7.9 3.9 4.7 6.0 5.0 Å²
```

Energies in meV/atom at 0 K. Strongest Bragg peak (S1 has 0.99; above 0.5 not counted as a glass). Share of the nominal anions bonded to another one.
```
melt  quench   E - E(S1)  V/V(S1)  Bragg peak  paired anions
   1  at once      +39.3     1.07        0.12           0.06
   2  at once      +27.4     1.10        0.10           0.06
   3  at once      +27.1     1.09        0.13           0.06
   4  at once      +28.0     1.08        0.19           0.06
   5  at once      +24.4     1.09        0.19           0.06
   1  cooled       +35.5     1.12        0.14           0.08
   2  cooled       +26.7     1.09        0.14           0.06
   3  cooled       +29.4     1.11        0.19           0.06
   4  cooled       +24.2     1.09        0.14           0.06
   5  cooled       +26.4     1.11        0.10           0.07
at once: 5 glasses, lowest +24.4, mean +29.2, standard deviation 5.8
cooled: 5 glasses, lowest +24.2, mean +28.4, standard deviation 4.4
```

The samples are small and were cooled in picoseconds, so a real amorphous film would lie lower, and the limit is an upper bound. The standard deviation is between melts, and leaves out the error of the potential. Only lattices were compared, with nothing calculated of the interface or of reactions at it. Matches in large cells often arise by chance. The glasses have more bonds between anions than the crystal, so they aren't quite the same compound in another arrangement.

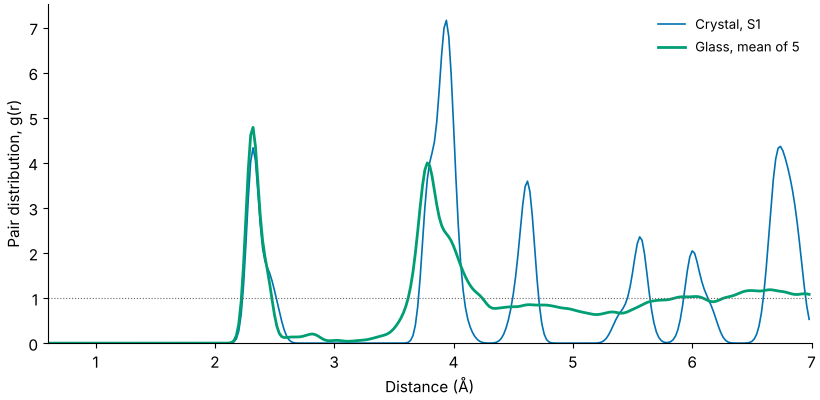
The pair distribution of all atoms in S1 and in the cooled glasses, broadened by 0.05 Å.

Each close polymorph's matches follow. Planes are indexed in the conventional cell on the first line, and a positive strain stretches the film.

```
F1: I222, a b c 5.603 11.045 16.733, angles 90.0 90.0 90.0, from DFT, at this ordering's positions with shared sites taken as one
substrate  face        film plane  cells, film:substrate  area (Å²)  film's strains (%)
GaP        (0 0 1)     (0 0 1)                       1:4       59.2  -1.51 -2.92
NaCl       (0 0 1)     (0 0 1)                       1:4       61.6  +0.52 -0.92
SrTiO3     (0 0 1)     (0 0 1)                       1:4       60.7  -0.21 -1.64
LiF        (0 0 1)     (0 0 1)                       1:8       63.3  +1.84 +0.38
KTaO3      (0 0 1)     (0 0 1)                       1:4       63.4  +1.97 +0.51
GaAs       (0 0 1)     (0 0 1)                       1:4       63.8  +2.30 +0.83
substrates that match: 9 of 29, the first 6 shown
```

```
F3: Cm, a b c 20.058 7.935 6.799, angles 90.0 103.4 90.0, from DFT, at this ordering's positions with shared sites taken as one
substrate  face        film plane  cells, film:substrate  area (Å²)  film's strains (%)
GaAs       (1 1 1)     (1 0 0)                       1:4       55.3  +1.77 +0.69
Ge         (1 1 1)     (1 0 0)                       1:4       55.4  +1.85 +0.77
Cu         (1 1 1)     (1 1 0)                      1:13       71.4  +1.78 -2.09
SrTiO3     (1 1 0)     (2 0 -1)                      1:4       85.9  +2.65 -1.77
MgO        (1 1 1)     (1 0 0)                      2:14      106.3  -0.23 -1.29
GaP        (1 1 0)     (3 1 0)                       1:5      104.6  +2.02 -2.03
substrates that match: 9 of 29, the first 6 shown
```

```
F2: I-42m, a b c 5.624 5.624 10.984, angles 90.0 90.0 90.0, from DFT, at this ordering's positions with shared sites taken as one
substrate  face        film plane  cells, film:substrate  area (Å²)  film's strains (%)
LiF        (0 0 1)     (0 0 1)                       1:4       31.6  +0.01 +0.01
KTaO3      (0 0 1)     (0 0 1)                       1:2       31.7  +0.13 +0.13
GaAs       (0 0 1)     (0 0 1)                       1:2       31.9  +0.46 +0.46
Ge         (0 0 1)     (0 0 1)                       1:2       32.0  +0.54 +0.54
NaCl       (0 0 1)     (0 0 1)                       1:2       30.8  -1.29 -1.29
MgAl2O4    (0 0 1)     (0 0 1)                       1:1       32.5  +1.40 +1.40
substrates that match: 12 of 29, the first 6 shown
```

```
S293: Cm, a b c 27.212 8.064 19.683, angles 90.0 132.4 90.0, from DFT
substrate  face        film plane  cells, film:substrate  area (Å²)  film's strains (%)
GaAs       (1 1 1)     (0 0 1)                       1:8      110.6  +1.71 -0.93
Ge         (1 1 1)     (0 0 1)                       1:8      110.7  +1.79 -0.85
substrates that match: 2 of 29
```

```
S276: P1, a b c 10.720 13.316 13.692, angles 110.0 102.3 111.5, from DFT
substrates that match: 0 of 29
```

```
S277: Cm, a b c 29.907 7.941 13.294, angles 90.0 93.1 90.0, from DFT
substrate  face        film plane  cells, film:substrate  area (Å²)  film's strains (%)
MgO        (1 1 1)     (1 0 0)                      1:14      106.3  +2.04 -1.37
substrates that match: 1 of 29
```

```
S292: P1, a b c 10.412 11.114 15.242, angles 79.2 75.7 74.5, from DFT
substrates that match: 0 of 29
```

```
S271: Fmm2, a b c 7.931 23.742 33.315, angles 90.0 90.0 90.0, from DFT
substrate  face        film plane  cells, film:substrate  area (Å²)  film's strains (%)
LiF        (0 0 1)     (0 0 1)                      1:12       94.9  +0.51 +0.30
KTaO3      (0 0 1)     (0 0 1)                       1:6       95.1  +0.63 +0.42
GaAs       (0 0 1)     (0 0 1)                       1:6       95.7  +0.96 +0.74
NaCl       (0 0 1)     (0 0 1)                       1:6       92.4  -0.80 -1.01
Ge         (0 0 1)     (0 0 1)                       1:6       95.9  +1.04 +0.83
SrTiO3     (0 0 1)     (0 0 1)                       1:6       91.1  -1.51 -1.72
substrates that match: 8 of 29, the first 6 shown
```

```
S294: P1, a b c 12.456 12.474 12.478, angles 66.3 66.3 66.5, from DFT
substrates that match: 0 of 29
```

```
S291: P1, a b c 9.674 13.681 13.683, angles 120.0 90.0 90.0, from DFT
substrates that match: 0 of 29
```

Those substrates' conventional cells, in Å, as relaxed in r²SCAN+rVV10:
```
GaP      F-43m     5.439 5.439 5.439
NaCl     Fm-3m     5.551 5.551 5.551
SrTiO3   Pm-3m     3.897 3.897 3.897
LiF      Fm-3m     3.977 3.977 3.977
KTaO3    Pm-3m     3.982 3.982 3.982
GaAs     F-43m     5.649 5.649 5.649
Ge       Fd-3m     5.654 5.654 5.654
Cu       Fm-3m     3.561 3.561 3.561
MgO      Fm-3m     4.187 4.187 4.187
MgAl2O4  Fd-3m     8.064 8.064 8.064
```
